# Infrared spectrum and reflectivity: ZrTa2In3F23, polymorph F2

The nominal charges in ZrTa2In3F23 are Zr +4, Ta +5, In +3 and F -1.

The state of this polymorph that was run is F2-1.

## The lines

A vibration absorbs infrared light if it moves charge. Its dipole p is the sum over the atoms of the Born charge times the mass-weighted eigenvector over the root of the mass. The modes are from r²SCAN+rVV10 and the Born charges from r²SCAN, both in our DFT code. A line's strength, averaged over directions, is 974.88 |p|² in km/mol of cells, with p in e/√amu. For the strongest, at 545 cm⁻¹ (A), that is 974.88 × 1.56864 = 1529.2 km/mol, or 764.6 for each of the cell's 2 formula units.

| cm⁻¹ | µm | Symmetry | Strength (km/mol per formula unit) | Share of all (%) | Share along x, y, z (%) | Kinetic energy and motion |
| --- | --- | --- | --- | --- | --- | --- |
| 37.3 | 267.9 | A | 0.630 | 0.0 | 15 4 81 | Ta 44%, F 41% |
| 38.3 | 260.8 | A | 0.0779 | 0.0 | 7 2 91 | F 38%, In 29%, Ta 24% |
| 42.3 | 236.5 | A | 0.943 | 0.0 | 38 58 4 | Ta 41%, F 39%, In 20% |
| 45.5 | 219.9 | A | 0.289 | 0.0 | 7 26 67 | Ta 44%, F 44% |
| 46.2 | 216.2 | A | 0.332 | 0.0 | 11 65 24 | F 42%, Ta 38%, In 17% |
| 48.8 | 205.0 | A | 0.206 | 0.0 | 71 14 15 | F 49%, Ta 34% |
| 54.5 | 183.4 | A | 2.62 | 0.0 | 3 96 0 | F 47%, Ta 39% |
| 55.5 | 180.2 | A | 0.687 | 0.0 | 4 23 73 | F 48%, Ta 36%, In 16% |
| 57.2 | 174.8 | A | 1.62 | 0.0 | 26 32 42 | F 56%, Ta 22% |
| 60.3 | 165.9 | A | 2.29 | 0.0 | 11 43 46 | F 71% |
| 65.1 | 153.7 | A | 3.18 | 0.0 | 3 72 25 | F 68%, Ta 19% |
| 66.0 | 151.6 | A | 1.78 | 0.0 | 1 1 98 | F 52%, Ta 22%, In 20% |
| 70.3 | 142.3 | A | 0.837 | 0.0 | 0 17 83 | F 52%, Ta 29%, In 16% |
| 71.5 | 139.9 | A | 8.69 | 0.1 | 87 0 12 | F 59%, In 23%, Ta 15% |
| 74.0 | 135.2 | A | 9.05 | 0.1 | 30 12 58 | F 70% |
| 76.3 | 131.0 | A | 3.07 | 0.0 | 7 22 71 | F 72% |
| 77.3 | 129.4 | A | 5.87 | 0.1 | 95 3 2 | F 71% |
| 78.9 | 126.7 | A | 7.26 | 0.1 | 42 35 23 | F 56%, In 26% |
| 81.4 | 122.9 | A | 5.73 | 0.1 | 37 55 8 | F 77%, In 18% |
| 84.1 | 118.9 | A | 10.6 | 0.1 | 48 24 28 | F 66%, Ta 16% |
| 86.9 | 115.0 | A | 1.42 | 0.0 | 46 54 0 | F 69%, In 21% |
| 88.7 | 112.8 | A | 0.469 | 0.0 | 26 0 74 | F 67% |
| 91.8 | 108.9 | A | 9.59 | 0.1 | 84 14 2 | F 77% |
| 93.2 | 107.2 | A | 4.42 | 0.1 | 90 2 7 | F 75% |
| 97.8 | 102.3 | A | 10.4 | 0.1 | 61 22 17 | F 70%, In 20% |
| 101.5 | 98.5 | A | 4.45 | 0.1 | 27 68 6 | F 89% |
| 103.1 | 96.9 | A | 2.82 | 0.0 | 4 2 94 | F 74%, In 15% |
| 104.2 | 96.0 | A | 4.41 | 0.1 | 63 16 21 | F 74%, In 18% |
| 105.2 | 95.1 | A | 6.74 | 0.1 | 99 1 0 | F 73%, In 19% |
| 108.4 | 92.3 | A | 1.31 | 0.0 | 12 87 1 | F 78% |
| 111.4 | 89.8 | A | 0.749 | 0.0 | 1 20 79 | F 75%, In 19% |
| 112.8 | 88.7 | A | 4.35 | 0.1 | 98 2 0 | F 84% |
| 115.3 | 86.7 | A | 15.1 | 0.2 | 88 10 1 | F 77% |
| 118.0 | 84.8 | A | 8.50 | 0.1 | 34 27 39 | F 67%, In 19% |
| 120.7 | 82.9 | A | 10.6 | 0.1 | 8 67 25 | F 78%, In 15% |
| 125.2 | 79.8 | A | 3.90 | 0.0 | 0 27 73 | F 74%, In 20% |
| 125.7 | 79.6 | A | 3.23 | 0.0 | 11 84 5 | F 73%, In 21% |
| 128.3 | 78.0 | A | 11.7 | 0.1 | 28 71 1 | F 78% |
| 132.5 | 75.5 | A | 14.3 | 0.2 | 3 77 19 | F 80% |
| 134.2 | 74.5 | A | 6.35 | 0.1 | 3 95 3 | F 74%, In 19% |
| 137.0 | 73.0 | A | 3.48 | 0.0 | 60 33 6 | F 85% |
| 138.8 | 72.1 | A | 17.3 | 0.2 | 39 10 51 | F 79%, In 17% |
| 140.1 | 71.4 | A | 9.41 | 0.1 | 3 0 97 | F 73%, In 23% |
| 143.0 | 69.9 | A | 6.09 | 0.1 | 8 92 0 | F 77%, In 18% |
| 145.1 | 68.9 | A | 4.93 | 0.1 | 84 2 14 | F 65%, In 28% |
| 148.3 | 67.4 | A | 38.5 | 0.5 | 97 0 3 | F 72%, In 18% |
| 150.3 | 66.5 | A | 11.8 | 0.1 | 84 10 6 | F 75%, In 19% |
| 150.9 | 66.3 | A | 21.7 | 0.3 | 1 2 98 | F 71%, In 23% |
| 155.9 | 64.1 | A | 5.69 | 0.1 | 2 15 83 | F 77%, In 17% |
| 158.0 | 63.3 | A | 26.8 | 0.3 | 9 25 66 | F 85% |
| 160.7 | 62.2 | A | 7.35 | 0.1 | 41 33 26 | F 73%, In 18% |
| 162.8 | 61.4 | A | 34.2 | 0.4 | 10 13 77 | F 64%, In 27% |
| 164.7 | 60.7 | A | 11.6 | 0.1 | 2 62 35 | F 80% |
| 166.9 | 59.9 | A | 29.3 | 0.3 | 55 1 44 | F 67%, In 27% |
| 168.6 | 59.3 | A | 137 | 1.6 | 3 93 4 | F 66%, In 26% |
| 172.5 | 58.0 | A | 15.7 | 0.2 | 63 1 36 | F 83% |
| 175.3 | 57.0 | A | 20.6 | 0.2 | 46 53 1 | F 80% |
| 175.5 | 57.0 | A | 14.1 | 0.2 | 2 5 93 | F 67%, In 23% |
| 178.8 | 55.9 | A | 14.2 | 0.2 | 17 53 30 | F 77%, In 16% |
| 180.7 | 55.3 | A | 10.2 | 0.1 | 73 26 1 | F 81% |
| 184.9 | 54.1 | A | 47.7 | 0.6 | 1 96 3 | F 76%, In 19% |
| 186.2 | 53.7 | A | 41.2 | 0.5 | 1 45 54 | F 69%, In 20% |
| 189.4 | 52.8 | A | 44.3 | 0.5 | 23 2 74 | F 78% |
| 191.3 | 52.3 | A | 60.6 | 0.7 | 23 51 26 | F 78%, In 17% |
| 193.0 | 51.8 | A | 46.9 | 0.6 | 20 17 63 | F 75%, In 18% |
| 195.6 | 51.1 | A | 153 | 1.8 | 10 25 65 | F 77% |
| 197.5 | 50.6 | A | 181 | 2.2 | 28 51 21 | F 82% |
| 202.1 | 49.5 | A | 41.7 | 0.5 | 0 33 66 | F 78% |
| 206.9 | 48.3 | A | 23.7 | 0.3 | 28 1 71 | F 81% |
| 211.3 | 47.3 | A | 34.5 | 0.4 | 32 37 31 | F 77%, In 16% |
| 212.0 | 47.2 | A | 25.9 | 0.3 | 4 37 60 | F 82% |
| 215.1 | 46.5 | A | 10.2 | 0.1 | 46 40 13 | F 83% |
| 216.8 | 46.1 | A | 56.5 | 0.7 | 42 49 9 | F 76% |
| 219.2 | 45.6 | A | 43.4 | 0.5 | 0 96 3 | F 81% |
| 222.1 | 45.0 | A | 32.8 | 0.4 | 32 20 48 | F 83% |
| 225.1 | 44.4 | A | 50.8 | 0.6 | 20 59 21 | F 70% |
| 226.7 | 44.1 | A | 3.61 | 0.0 | 78 14 8 | F 73% |
| 229.6 | 43.5 | A | 43.9 | 0.5 | 45 0 55 | F 86% |
| 230.8 | 43.3 | A | 2.92 | 0.0 | 92 7 1 | F 69%, In 16% |
| 233.7 | 42.8 | A | 98.8 | 1.2 | 73 10 17 | F 84% |
| 238.4 | 41.9 | A | 20.3 | 0.2 | 2 89 9 | F 76% |
| 240.3 | 41.6 | A | 13.5 | 0.2 | 97 3 0 | F 74% |
| 242.5 | 41.2 | A | 45.2 | 0.5 | 86 5 10 | F 82% |
| 244.0 | 41.0 | A | 4.02 | 0.0 | 16 77 7 | F 73%, In 20% |
| 246.2 | 40.6 | A | 55.7 | 0.7 | 11 0 88 | F 74% |
| 247.2 | 40.4 | A | 25.7 | 0.3 | 78 7 16 | F 84% |
| 253.6 | 39.4 | A | 28.2 | 0.3 | 1 96 2 | F 76% |
| 257.8 | 38.8 | A | 17.0 | 0.2 | 11 84 5 | F 82% |
| 260.0 | 38.5 | A | 37.9 | 0.5 | 39 53 8 | F 85% |
| 264.1 | 37.9 | A | 18.2 | 0.2 | 56 31 13 | F 82% |
| 268.2 | 37.3 | A | 70.7 | 0.8 | 39 30 30 | F 79% |
| 270.5 | 37.0 | A | 4.04 | 0.0 | 44 56 0 | F 88% |
| 271.8 | 36.8 | A | 17.0 | 0.2 | 81 18 1 | F 83% |
| 276.3 | 36.2 | A | 3.38 | 0.0 | 59 16 25 | F 89% |
| 276.9 | 36.1 | A | 17.4 | 0.2 | 73 22 5 | F 85% |
| 278.8 | 35.9 | A | 11.5 | 0.1 | 21 59 20 | F 84% |
| 279.7 | 35.8 | A | 23.3 | 0.3 | 15 7 77 | F 92% |
| 282.8 | 35.4 | A | 0.584 | 0.0 | 49 1 51 | F 91% |
| 285.7 | 35.0 | A | 15.4 | 0.2 | 50 5 46 | F 73%, In 21% |
| 288.2 | 34.7 | A | 61.9 | 0.7 | 12 33 55 | F 84% |
| 290.9 | 34.4 | A | 22.3 | 0.3 | 18 68 13 | F 88% |
| 292.6 | 34.2 | A | 80.3 | 1.0 | 8 75 18 | F 65%, In 18%, Zr 16% |
| 293.5 | 34.1 | A | 24.9 | 0.3 | 100 0 0 | F 88% |
| 298.4 | 33.5 | A | 3.49 | 0.0 | 20 25 55 | F 88% |
| 300.4 | 33.3 | A | 22.5 | 0.3 | 62 30 8 | F 85% |
| 301.8 | 33.1 | A | 39.7 | 0.5 | 79 20 1 | F 87% |
| 303.1 | 33.0 | A | 44.5 | 0.5 | 0 4 96 | F 81% |
| 305.0 | 32.8 | A | 36.8 | 0.4 | 98 2 0 | F 86% |
| 306.6 | 32.6 | A | 19.0 | 0.2 | 91 7 2 | F 89% |
| 309.8 | 32.3 | A | 13.0 | 0.2 | 2 47 52 | F 84% |
| 311.4 | 32.1 | A | 3.74 | 0.0 | 3 37 60 | F 86% |
| 313.7 | 31.9 | A | 17.5 | 0.2 | 69 3 27 | F 90% |
| 323.3 | 30.9 | A | 24.7 | 0.3 | 34 1 64 | F 76% |
| 325.5 | 30.7 | A | 32.0 | 0.4 | 8 25 67 | F 79% |
| 329.5 | 30.3 | A | 19.5 | 0.2 | 91 0 9 | F 85% |
| 333.5 | 30.0 | A | 5.28 | 0.1 | 21 70 8 | F 80% |
| 338.0 | 29.6 | A | 27.9 | 0.3 | 1 1 98 | F 74%, Zr 16% |
| 344.4 | 29.0 | A | 7.89 | 0.1 | 7 93 0 | F 93% |
| 353.8 | 28.3 | A | 20.0 | 0.2 | 82 9 8 | F 85% |
| 357.6 | 28.0 | A | 19.7 | 0.2 | 10 67 22 | F 75% |
| 372.3 | 26.9 | A | 18.8 | 0.2 | 1 73 25 | F 96% |
| 375.2 | 26.7 | A | 1.84 | 0.0 | 84 8 8 | F 96% |
| 381.2 | 26.2 | A | 63.3 | 0.8 | 68 10 22 | F 87% |
| 406.2 | 24.6 | A | 56.6 | 0.7 | 13 8 80 | F 89% |
| 414.9 | 24.1 | A | 20.3 | 0.2 | 26 10 65 | F 97% |
| 422.9 | 23.6 | A | 61.9 | 0.7 | 27 18 55 | F 95% |
| 431.5 | 23.2 | A | 188 | 2.2 | 39 49 12 | F 93% |
| 435.6 | 23.0 | A | 13.2 | 0.2 | 74 6 20 | F 95% |
| 437.2 | 22.9 | A | 2.37 | 0.0 | 10 67 23 | F 96% |
| 442.2 | 22.6 | A | 29.7 | 0.4 | 66 26 7 | F 90% |
| 448.4 | 22.3 | A | 12.3 | 0.1 | 64 0 36 | F 94% |
| 456.3 | 21.9 | A | 37.4 | 0.4 | 55 45 0 | F 93% |
| 460.2 | 21.7 | A | 50.0 | 0.6 | 48 30 22 | F 91%; stretches Ta–F |
| 465.6 | 21.5 | A | 59.7 | 0.7 | 17 16 67 | F 93% |
| 471.2 | 21.2 | A | 45.8 | 0.5 | 12 54 34 | F 94% |
| 472.8 | 21.2 | A | 241 | 2.9 | 27 73 0 | F 93% |
| 481.9 | 20.7 | A | 220 | 2.6 | 16 62 22 | F 93% |
| 483.7 | 20.7 | A | 28.0 | 0.3 | 15 84 1 | F 95% |
| 487.0 | 20.5 | A | 167 | 2.0 | 84 16 0 | F 95%; stretches Ta–F |
| 491.1 | 20.4 | A | 156 | 1.9 | 26 24 51 | F 94% |
| 492.4 | 20.3 | A | 226 | 2.7 | 25 61 14 | F 87% |
| 497.0 | 20.1 | A | 208 | 2.5 | 0 57 43 | F 93% |
| 504.5 | 19.8 | A | 415 | 4.9 | 90 3 7 | F 91% |
| 509.9 | 19.6 | A | 161 | 1.9 | 98 1 1 | F 93% |
| 513.3 | 19.5 | A | 233 | 2.8 | 69 23 8 | F 91% |
| 523.9 | 19.1 | A | 348 | 4.1 | 1 6 93 | F 90% |
| 525.7 | 19.0 | A | 18.0 | 0.2 | 2 92 6 | F 90%; stretches Ta–F |
| 534.6 | 18.7 | A | 245 | 2.9 | 75 23 3 | F 92% |
| 538.9 | 18.6 | A | 529 | 6.3 | 2 77 21 | F 89% |
| 545.4 | 18.3 | A | 765 | 9.1 | 2 10 88 | F 91% |
| 555.6 | 18.0 | A | 61.5 | 0.7 | 6 31 63 | F 91%; stretches Ta–F |
| 588.2 | 17.0 | A | 109 | 1.3 | 0 6 94 | F 96% |
| 596.7 | 16.8 | A | 38.2 | 0.5 | 24 74 2 | F 93% |
| 610.2 | 16.4 | A | 7.63 | 0.1 | 6 77 16 | F 95% |
| 616.8 | 16.2 | A | 46.5 | 0.6 | 52 43 5 | F 91% |
| 618.6 | 16.2 | A | 12.6 | 0.1 | 4 72 25 | F 92%; stretches Ta–F |
| 629.9 | 15.9 | A | 8.13 | 0.1 | 5 61 34 | F 92% |
| 634.0 | 15.8 | A | 59.4 | 0.7 | 91 4 5 | F 92%; stretches Ta–F |
| 636.0 | 15.7 | A | 49.5 | 0.6 | 95 0 5 | F 91% |
| 643.0 | 15.6 | A | 82.0 | 1.0 | 38 61 2 | F 90%; stretches Ta–F |
| 653.1 | 15.3 | A | 20.9 | 0.2 | 0 89 11 | F 95% |
| 671.6 | 14.9 | A | 93.4 | 1.1 | 18 81 1 | F 91%; stretches Ta–F |
| 678.1 | 14.7 | A | 12.0 | 0.1 | 60 38 2 | F 90%; stretches Ta–F |
| 683.2 | 14.6 | A | 233 | 2.8 | 26 71 3 | F 90%; stretches Ta–F |
| 688.3 | 14.5 | A | 149 | 1.8 | 74 15 11 | F 90%; stretches Ta–F |
| 694.0 | 14.4 | A | 50.0 | 0.6 | 88 1 11 | F 91%; stretches Ta–F |
| 710.9 | 14.1 | A | 31.1 | 0.4 | 19 0 81 | F 93%; stretches Ta–F |
| 716.4 | 14.0 | A | 12.5 | 0.1 | 3 1 96 | F 89%; stretches Ta–F |
| 739.2 | 13.5 | A | 1.84 | 0.0 | 0 51 49 | F 96%; stretches Ta–F |
| 743.4 | 13.5 | A | 41.6 | 0.5 | 2 1 97 | F 96%; stretches Ta–F |
| 747.0 | 13.4 | A | 22.8 | 0.3 | 11 4 84 | F 95%; stretches Ta–F |

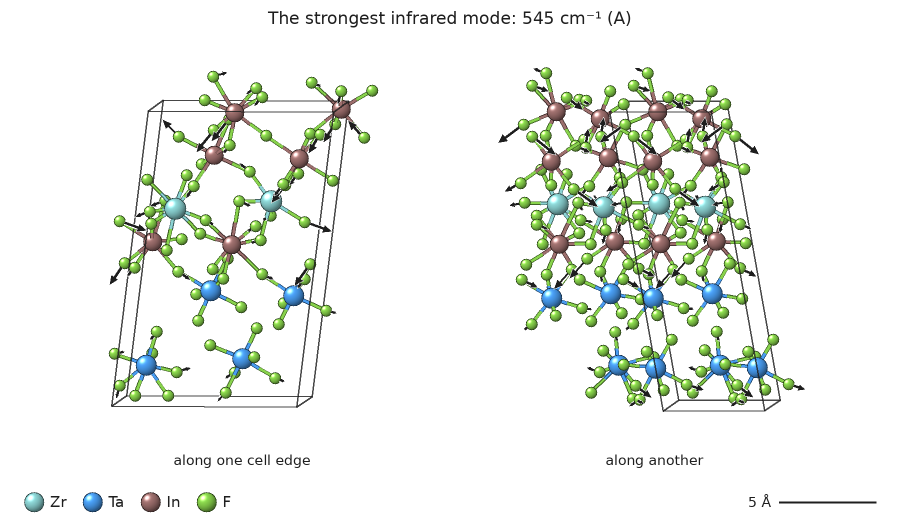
The strongest infrared mode of polymorph F2 of ZrTa2In3F23, at 545 cm⁻¹ (A). Its kinetic energy and motion: F 91%. The arrows give the atoms' displacements, much enlarged and seen along two edges of the cell. Those under 15% of the largest are left out.

## The spectrum

A line's oscillator tensor is S(αβ) = 4π(e²/4πε₀) p(α) p(β)/V, with e²/4πε₀ = 14.400 eV Å and V = 797.88 Å³, times 521.47² to put it in cm⁻². With ε∞, from the permittivity's run, in the last row:

| cm⁻¹ | S xx | yy | zz | yz | xz | xy |
| --- | --- | --- | --- | --- | --- | --- |
| 37.3 | 12 | 4 | 64 | -15 | -28 | 6 |
| 38.3 | 1 | 0 | 9 | -1 | 2 | 0 |
| 42.3 | 45 | 69 | 5 | 19 | -15 | -56 |
| 45.5 | 3 | 10 | 24 | 15 | 8 | 5 |
| 46.2 | 5 | 27 | 10 | -17 | 7 | -11 |
| 48.8 | 18 | 4 | 4 | 4 | 8 | 8 |
| 54.5 | 10 | 320 | 2 | -22 | -4 | 58 |
| 55.5 | 4 | 20 | 63 | -36 | -15 | 9 |
| 57.2 | 53 | 66 | 86 | 75 | 68 | 59 |
| 60.3 | 33 | 125 | 132 | 129 | 66 | 64 |
| 65.1 | 11 | 289 | 102 | 171 | 34 | 57 |
| 66.0 | 2 | 1 | 222 | -17 | -22 | 2 |
| 70.3 | 0 | 18 | 88 | 40 | 1 | 1 |
| 71.5 | 958 | 5 | 137 | -27 | -362 | 71 |
| 74.0 | 344 | 139 | 662 | -303 | -477 | 218 |
| 76.3 | 28 | 85 | 275 | -153 | -88 | 49 |
| 77.3 | 704 | 24 | 16 | 19 | -106 | -129 |
| 78.9 | 382 | 325 | 212 | -262 | -284 | 352 |
| 81.4 | 270 | 396 | 59 | -152 | -126 | 327 |
| 84.1 | 638 | 323 | 381 | 351 | -493 | -454 |
| 86.9 | 83 | 97 | 0 | -4 | -3 | 89 |
| 88.7 | 15 | 0 | 44 | -3 | 26 | -2 |
| 91.8 | 1014 | 169 | 29 | -70 | 171 | -414 |
| 93.2 | 504 | 14 | 42 | -24 | -145 | 83 |
| 97.8 | 796 | 292 | 224 | 256 | -422 | -482 |
| 101.5 | 151 | 380 | 31 | -109 | -69 | 240 |
| 103.1 | 15 | 7 | 335 | -48 | -70 | 10 |
| 104.2 | 353 | 87 | 119 | 101 | 204 | 175 |
| 105.2 | 845 | 7 | 0 | 2 | 18 | 79 |
| 108.4 | 20 | 144 | 1 | -14 | 5 | -54 |
| 111.4 | 1 | 19 | 75 | -37 | 10 | -5 |
| 112.8 | 541 | 9 | 1 | -2 | -18 | 69 |
| 115.3 | 1690 | 198 | 24 | -68 | -200 | 578 |
| 118.0 | 362 | 292 | 422 | -351 | 391 | -325 |
| 120.7 | 104 | 896 | 342 | 553 | 189 | 306 |
| 125.2 | 0 | 135 | 358 | -220 | 5 | -3 |
| 125.7 | 44 | 344 | 21 | 85 | 30 | 123 |
| 128.3 | 421 | 1052 | 9 | 98 | 62 | 666 |
| 132.5 | 58 | 1397 | 348 | -697 | -142 | 285 |
| 134.2 | 22 | 761 | 21 | 125 | -21 | -129 |
| 137.0 | 266 | 146 | 28 | 64 | -86 | -197 |
| 138.8 | 852 | 229 | 1106 | -504 | 971 | -442 |
| 140.1 | 31 | 0 | 1160 | 23 | 189 | 4 |
| 143.0 | 61 | 710 | 0 | 5 | -1 | -208 |
| 145.1 | 522 | 15 | 87 | 37 | 213 | 90 |
| 148.3 | 4717 | 22 | 138 | 55 | 807 | 320 |
| 150.3 | 1254 | 142 | 95 | 116 | -345 | -422 |
| 150.9 | 15 | 44 | 2689 | -345 | -203 | 26 |
| 155.9 | 12 | 108 | 601 | 254 | -83 | -35 |
| 158.0 | 303 | 842 | 2246 | 1375 | -825 | -505 |
| 160.7 | 382 | 302 | 246 | 272 | 306 | 340 |
| 162.8 | 429 | 549 | 3354 | -1357 | -1199 | 485 |
| 164.7 | 34 | 914 | 520 | 689 | -134 | -178 |
| 166.9 | 2036 | 35 | 1640 | 238 | 1828 | 265 |
| 168.6 | 486 | 16239 | 658 | -3270 | 566 | -2809 |
| 172.5 | 1247 | 25 | 719 | -133 | 947 | -176 |
| 175.3 | 1208 | 1379 | 20 | -166 | -156 | 1291 |
| 175.5 | 35 | 97 | 1649 | -400 | -239 | 58 |
| 178.8 | 314 | 948 | 535 | 712 | 410 | 546 |
| 180.7 | 944 | 340 | 10 | 59 | 99 | 567 |
| 184.9 | 31 | 5818 | 190 | 1051 | -77 | -426 |
| 186.2 | 50 | 2348 | 2811 | 2569 | 375 | 343 |
| 189.4 | 1313 | 124 | 4165 | -719 | -2339 | 404 |
| 191.3 | 1765 | 3906 | 1993 | 2790 | -1875 | -2626 |
| 193.0 | 1203 | 1018 | 3710 | 1943 | 2113 | 1107 |
| 195.6 | 1919 | 4904 | 12566 | 7850 | 4910 | 3068 |
| 197.5 | 6308 | 11775 | 4837 | -7547 | -5524 | 8619 |
| 202.1 | 12 | 1757 | 3504 | 2481 | -203 | -144 |
| 206.9 | 845 | 19 | 2128 | 203 | -1341 | -128 |
| 211.3 | 1400 | 1607 | 1358 | 1477 | 1379 | 1500 |
| 212.0 | 117 | 1198 | 1960 | -1532 | 479 | -375 |
| 215.1 | 599 | 521 | 171 | 298 | -320 | -559 |
| 216.8 | 2981 | 3531 | 632 | -1494 | 1373 | -3244 |
| 219.2 | 8 | 5289 | 189 | -1000 | -39 | 204 |
| 222.1 | 1310 | 839 | 1996 | 1294 | -1617 | -1048 |
| 225.1 | 1270 | 3811 | 1346 | 2264 | -1307 | -2200 |
| 226.7 | 357 | 65 | 34 | 47 | 111 | 152 |
| 229.6 | 2479 | 1 | 3068 | -65 | -2758 | 59 |
| 230.8 | 340 | 25 | 4 | 10 | 37 | 93 |
| 233.7 | 9100 | 1260 | 2146 | -1645 | -4419 | 3386 |
| 238.4 | 44 | 2287 | 233 | -730 | 101 | -317 |
| 240.3 | 1655 | 57 | 0 | 1 | 4 | 308 |
| 242.5 | 4896 | 275 | 552 | -390 | -1644 | 1161 |
| 244.0 | 82 | 390 | 37 | 120 | -55 | -179 |
| 246.2 | 808 | 11 | 6233 | -262 | 2245 | -95 |
| 247.2 | 2528 | 222 | 506 | 335 | -1131 | -749 |
| 253.6 | 45 | 3436 | 85 | 541 | -62 | -395 |
| 257.8 | 247 | 1801 | 99 | 422 | -156 | -666 |
| 260.0 | 1859 | 2565 | 374 | 979 | -834 | -2183 |
| 264.1 | 1277 | 715 | 306 | -468 | -626 | 956 |
| 268.2 | 3520 | 2700 | 2725 | 2713 | -3097 | -3083 |
| 270.5 | 225 | 285 | 1 | -15 | -14 | 253 |
| 271.8 | 1744 | 389 | 19 | -86 | -182 | 824 |
| 276.3 | 251 | 70 | 107 | -87 | -164 | 132 |
| 276.9 | 1598 | 484 | 119 | -240 | 437 | -879 |
| 278.8 | 303 | 858 | 294 | 502 | 298 | 510 |
| 279.7 | 447 | 219 | 2287 | 708 | 1011 | 313 |
| 282.8 | 36 | 0 | 37 | -4 | 37 | -4 |
| 285.7 | 967 | 92 | 895 | -286 | -930 | 298 |
| 288.2 | 959 | 2548 | 4319 | -3317 | 2035 | -1563 |
| 290.9 | 519 | 1926 | 372 | -846 | 439 | -999 |
| 292.6 | 764 | 7572 | 1825 | -3717 | 1180 | -2405 |
| 293.5 | 3147 | 4 | 0 | -1 | -30 | 107 |
| 298.4 | 88 | 111 | 242 | -164 | 146 | -99 |
| 300.4 | 1756 | 855 | 237 | -450 | 645 | -1225 |
| 301.8 | 3985 | 994 | 40 | -200 | 401 | -1991 |
| 303.1 | 0 | 200 | 5429 | -1043 | 31 | -6 |
| 305.0 | 4547 | 98 | 12 | 34 | -229 | -666 |
| 306.6 | 2187 | 176 | 44 | -88 | -310 | 620 |
| 309.8 | 32 | 768 | 849 | -808 | 164 | -156 |
| 311.4 | 15 | 175 | 284 | 223 | 66 | 52 |
| 313.7 | 1534 | 73 | 609 | 210 | -967 | -334 |
| 323.3 | 1067 | 46 | 2018 | 306 | 1467 | 223 |
| 325.5 | 319 | 1001 | 2733 | 1654 | -934 | -565 |
| 329.5 | 2244 | 2 | 218 | -21 | 699 | -68 |
| 333.5 | 144 | 471 | 54 | 159 | -88 | -260 |
| 338.0 | 49 | 24 | 3461 | -288 | -410 | 34 |
| 344.4 | 65 | 933 | 0 | 2 | 0 | -247 |
| 353.8 | 2083 | 240 | 210 | 224 | 661 | 707 |
| 357.6 | 259 | 1680 | 549 | 961 | -378 | -660 |
| 372.3 | 28 | 1749 | 605 | -1029 | 131 | -222 |
| 375.2 | 195 | 18 | 20 | -19 | 62 | -59 |
| 381.2 | 5470 | 795 | 1743 | 1177 | 3087 | 2085 |
| 406.2 | 904 | 540 | 5714 | 1756 | -2273 | -699 |
| 414.9 | 659 | 247 | 1667 | -641 | 1048 | -403 |
| 422.9 | 2128 | 1431 | 4274 | -2473 | 3016 | -1745 |
| 431.5 | 9263 | 11674 | 2866 | -5784 | -5152 | 10399 |
| 435.6 | 1239 | 100 | 326 | -180 | 636 | -352 |
| 437.2 | 30 | 200 | 70 | 118 | -46 | -77 |
| 442.2 | 2502 | 980 | 281 | -525 | 838 | -1566 |
| 448.4 | 992 | 3 | 566 | -41 | 749 | -55 |
| 456.3 | 2577 | 2147 | 5 | 100 | 110 | 2352 |
| 460.2 | 3035 | 1883 | 1402 | -1625 | -2063 | 2390 |
| 465.6 | 1321 | 1195 | 5034 | -2453 | -2579 | 1257 |
| 471.2 | 685 | 3136 | 1978 | 2490 | -1164 | -1465 |
| 472.8 | 8107 | 22369 | 0 | -100 | -60 | 13467 |
| 481.9 | 4382 | 17176 | 6221 | -10337 | 5221 | -8676 |
| 483.7 | 521 | 2991 | 30 | -301 | -125 | 1249 |
| 487.0 | 17718 | 3340 | 19 | -253 | 583 | -7693 |
| 491.1 | 5073 | 4645 | 10038 | 6828 | 7136 | 4854 |
| 492.4 | 7091 | 17520 | 3942 | -8311 | 5287 | -11147 |
| 497.0 | 91 | 14869 | 11301 | 12963 | 1014 | 1163 |
| 504.5 | 47052 | 1799 | 3650 | -2563 | -13106 | 9200 |
| 509.9 | 19982 | 155 | 174 | -165 | -1867 | 1761 |
| 513.3 | 20370 | 6840 | 2221 | 3898 | -6727 | -11804 |
| 523.9 | 624 | 2627 | 40833 | 10356 | 5049 | 1280 |
| 525.7 | 41 | 2102 | 136 | -534 | 74 | -293 |
| 534.6 | 23079 | 7023 | 841 | -2430 | 4406 | -12731 |
| 538.9 | 1058 | 51678 | 14194 | -27084 | -3876 | 7395 |
| 545.4 | 2361 | 9302 | 85077 | 28131 | 14172 | 4686 |
| 555.6 | 498 | 2389 | 4899 | -3421 | 1563 | -1091 |
| 588.2 | 8 | 820 | 12940 | -3257 | -314 | 79 |
| 596.7 | 1175 | 3573 | 80 | -535 | -307 | 2049 |
| 610.2 | 62 | 745 | 159 | 344 | -99 | -214 |
| 616.8 | 3051 | 2515 | 319 | 896 | 987 | 2770 |
| 618.6 | 56 | 1145 | 390 | 668 | -148 | -253 |
| 629.9 | 55 | 629 | 345 | -466 | -137 | 185 |
| 634.0 | 6832 | 296 | 392 | -340 | 1636 | -1421 |
| 636.0 | 5949 | 18 | 298 | 74 | -1332 | -328 |
| 643.0 | 3893 | 6279 | 202 | 1126 | -887 | -4944 |
| 653.1 | 1 | 2343 | 296 | 832 | 15 | 43 |
| 671.6 | 2150 | 9567 | 100 | 979 | -464 | -4535 |
| 678.1 | 909 | 572 | 35 | 141 | -178 | -721 |
| 683.2 | 7643 | 20967 | 867 | -4265 | -2575 | 12659 |
| 688.3 | 13991 | 2886 | 1981 | 2391 | -5265 | -6354 |
| 694.0 | 5555 | 47 | 724 | 185 | -2005 | -513 |
| 710.9 | 741 | 0 | 3193 | 39 | -1538 | -19 |
| 716.4 | 50 | 15 | 1517 | -152 | -276 | 28 |
| 739.2 | 0 | 118 | 115 | 117 | 0 | 0 |
| 743.4 | 111 | 40 | 5112 | 455 | 752 | 67 |
| 747.0 | 331 | 118 | 2436 | -535 | 898 | -197 |
| ε∞ | 2.313 | 2.332 | 2.315 | -0.004 | -0.011 | -0.010 |

Each line is a damped oscillator, which adds S/(ω₀² − ω² − iγω) to ε∞. A harmonic calculation gives no γ, so for drawing and tabulating the curves it is set to 3 cm⁻¹ plus 2% of ω₀, which is a setting and not a result. The peaks' heights rest on that, and their areas don't. With the complex index N = √ε, the reflectivity at normal incidence is |(N − 1)/(N + 1)|² and the absorption coefficient is 4πω Im N, with ω in cm⁻¹. Where a line is strong enough for its longitudinal frequency to lie well above it compared with the damping, the real part of the permittivity along its polarisation is negative over much of the range between the two, so light of that polarisation is strongly reflected there (a reststrahlen band), with a peak reflectivity that depends on the assumed damping. The permittivity has off-diagonal entries, which mix the polarisations, so these curves from its diagonal are approximate.

| cm⁻¹ | ε xx (real, imaginary) | ε yy (real, imaginary) | ε zz (real, imaginary) | Reflectivity along x, y, z (%) | Mean absorption (cm⁻¹) |
| --- | --- | --- | --- | --- | --- |
| 8 | 6.48, 0.01 | 6.72, 0.01 | 6.31, 0.01 | 19.0 19.6 18.5 | 0.198 |
| 16 | 6.53, 0.02 | 6.77, 0.02 | 6.36, 0.02 | 19.1 19.8 18.7 | 0.849 |
| 24 | 6.63, 0.04 | 6.86, 0.04 | 6.45, 0.04 | 19.4 20.0 18.9 | 2.23 |
| 32 | 6.79, 0.07 | 7.03, 0.07 | 6.66, 0.10 | 19.8 20.5 19.5 | 6.28 |
| 40 | 7.01, 0.23 | 7.39, 0.30 | 6.46, 0.28 | 20.4 21.4 19.0 | 25.8 |
| 48 | 7.10, 0.26 | 7.35, 0.40 | 6.73, 0.25 | 20.7 21.3 19.7 | 34.3 |
| 56 | 7.60, 0.45 | 6.80, 1.48 | 7.23, 0.82 | 21.9 20.6 21.2 | 121 |
| 64 | 8.34, 0.59 | 7.13, 1.21 | 7.39, 1.17 | 23.7 21.1 21.7 | 146 |
| 72 | 8.24, 4.14 | 7.38, 0.76 | 7.37, 2.23 | 26.7 21.5 22.6 | 376 |
| 80 | 5.96, 3.24 | 7.13, 2.05 | 5.40, 1.48 | 21.3 21.9 16.9 | 448 |
| 88 | 6.50, 2.05 | 6.35, 0.91 | 5.58, 0.68 | 20.4 18.9 16.6 | 266 |
| 96 | 5.54, 2.72 | 7.24, 0.93 | 6.45, 0.69 | 19.4 21.2 19.1 | 349 |
| 104 | 5.83, 2.94 | 6.93, 1.00 | 6.21, 1.13 | 20.5 20.5 18.7 | 439 |
| 112 | 6.44, 2.62 | 7.94, 0.83 | 6.91, 0.60 | 21.2 22.8 20.3 | 360 |
| 120 | 4.08, 1.70 | 8.38, 2.34 | 7.11, 1.36 | 13.6 24.8 21.2 | 536 |
| 128 | 5.71, 1.29 | 8.20, 3.08 | 7.47, 0.98 | 17.5 25.3 21.8 | 524 |
| 136 | 7.11, 1.69 | 6.42, 2.51 | 8.82, 1.94 | 21.5 20.9 25.3 | 641 |
| 144 | 8.18, 3.24 | 7.61, 1.72 | 7.87, 2.01 | 25.4 22.6 23.5 | 738 |
| 152 | 2.67, 3.77 | 9.75, 1.55 | 8.00, 4.35 | 19.1 26.9 26.7 | 1260 |
| 160 | 5.27, 2.07 | 12.49, 3.90 | 7.79, 5.24 | 17.5 32.6 27.9 | 1261 |
| 168 | 5.10, 3.45 | 10.33, 16.35 | 5.41, 4.52 | 20.3 45.1 23.4 | 2641 |
| 176 | 4.73, 2.87 | 4.29, 5.74 | 6.95, 3.76 | 18.1 26.1 24.0 | 1859 |
| 184 | 5.90, 2.14 | 7.91, 8.64 | 10.67, 5.12 | 19.2 34.0 31.3 | 1984 |
| 192 | 6.61, 5.33 | 6.12, 10.05 | 8.87, 12.97 | 26.7 36.2 40.9 | 3619 |
| 200 | 1.52, 4.65 | -3.45, 9.51 | -3.01, 9.63 | 24.4 50.5 49.3 | 5413 |
| 208 | 4.12, 2.56 | 0.86, 3.78 | -0.92, 4.85 | 16.0 22.6 35.3 | 3088 |
| 216 | 4.66, 3.78 | 2.20, 6.40 | 0.04, 3.14 | 20.5 29.4 24.3 | 3233 |
| 224 | 5.04, 3.67 | -1.00, 5.09 | 1.29, 3.39 | 20.7 36.3 19.2 | 3391 |
| 232 | 4.73, 6.79 | 0.09, 2.46 | 0.86, 3.39 | 29.0 21.0 20.7 | 3467 |
| 240 | 2.12, 5.19 | 0.59, 2.37 | 1.88, 2.31 | 25.4 16.6 12.1 | 3038 |
| 248 | 0.19, 3.55 | 2.01, 1.80 | 0.06, 3.57 | 24.9 9.3 25.8 | 3332 |
| 256 | 2.16, 1.87 | 1.95, 3.24 | 1.17, 1.21 | 9.8 17.1 5.8 | 2203 |
| 264 | 2.76, 2.69 | 1.22, 2.53 | 2.37, 1.44 | 14.3 14.6 8.1 | 2300 |
| 272 | 1.84, 2.85 | 1.20, 1.95 | 2.22, 1.52 | 15.2 10.9 8.2 | 2399 |
| 280 | 2.10, 2.02 | 2.16, 1.76 | 2.83, 2.19 | 10.6 9.3 12.2 | 2124 |
| 288 | 3.11, 2.33 | 3.10, 3.48 | 2.43, 3.12 | 13.3 17.9 16.2 | 2869 |
| 296 | 2.79, 3.04 | -0.24, 3.04 | 1.83, 2.00 | 15.9 26.1 10.4 | 3426 |
| 304 | 1.39, 4.39 | 0.27, 1.51 | 1.40, 2.71 | 23.6 14.4 15.2 | 3784 |
| 312 | 0.38, 2.01 | 0.82, 0.87 | 1.42, 1.44 | 16.0 4.4 7.1 | 2472 |
| 320 | 1.26, 1.16 | 1.52, 0.55 | 2.25, 1.39 | 5.3 2.2 7.6 | 1527 |
| 328 | 1.55, 1.32 | 1.76, 0.60 | 1.49, 1.55 | 6.2 3.0 7.8 | 1773 |
| 336 | 1.59, 0.67 | 2.08, 0.47 | 1.91, 1.38 | 2.9 3.8 6.9 | 1262 |
| 344 | 2.24, 0.48 | 2.39, 0.57 | 1.57, 0.71 | 4.5 5.2 3.0 | 892 |
| 352 | 2.64, 0.82 | 2.65, 0.55 | 2.15, 0.45 | 6.8 6.2 4.1 | 843 |
| 360 | 2.51, 0.56 | 2.56, 0.67 | 2.41, 0.42 | 5.7 6.1 5.0 | 781 |
| 368 | 3.06, 0.47 | 2.91, 0.56 | 2.81, 0.39 | 7.7 7.3 6.6 | 638 |
| 376 | 3.57, 0.96 | 2.83, 0.61 | 3.05, 0.55 | 10.4 7.0 7.8 | 926 |
| 384 | 2.63, 1.29 | 3.00, 0.44 | 3.01, 0.61 | 8.2 7.4 7.7 | 1105 |
| 392 | 3.00, 0.52 | 3.37, 0.31 | 3.43, 0.46 | 7.5 8.8 9.2 | 588 |
| 400 | 3.56, 0.48 | 3.78, 0.36 | 4.01, 0.86 | 9.7 10.4 11.7 | 724 |
| 408 | 3.93, 0.66 | 4.13, 0.51 | 3.41, 1.60 | 11.2 11.8 11.5 | 1221 |
| 416 | 4.42, 0.88 | 4.65, 0.73 | 3.44, 1.27 | 13.2 13.8 10.6 | 1243 |
| 424 | 4.80, 1.55 | 5.17, 1.49 | 3.28, 1.49 | 15.3 16.3 10.7 | 1908 |
| 432 | 4.15, 2.63 | 4.21, 2.84 | 3.18, 1.22 | 16.3 17.0 9.7 | 2917 |
| 440 | 3.75, 1.74 | 3.82, 1.48 | 3.45, 0.75 | 12.8 12.3 9.6 | 1863 |
| 448 | 4.27, 1.45 | 4.77, 1.21 | 4.01, 0.72 | 13.6 14.7 11.6 | 1501 |
| 456 | 4.97, 1.86 | 5.80, 1.87 | 4.65, 0.96 | 16.4 18.5 14.0 | 1937 |
| 464 | 5.32, 2.18 | 6.73, 2.98 | 4.89, 1.73 | 17.8 22.3 15.9 | 2744 |
| 472 | 5.87, 3.20 | 6.15, 6.21 | 4.81, 1.76 | 21.1 28.2 15.7 | 4291 |
| 480 | 6.46, 4.07 | 4.28, 6.41 | 5.54, 2.37 | 23.8 28.0 18.7 | 5163 |
| 488 | 5.48, 6.48 | 2.79, 6.62 | 5.64, 3.54 | 28.4 29.4 21.4 | 6991 |
| 496 | 4.97, 6.37 | 0.05, 6.43 | 4.06, 4.32 | 28.0 34.7 21.6 | 8311 |
| 504 | 3.62, 10.91 | -0.18, 3.43 | 3.92, 3.09 | 38.9 27.0 17.3 | 8573 |
| 512 | -2.62, 9.41 | 1.16, 2.85 | 5.42, 3.18 | 48.0 16.7 20.2 | 8848 |
| 520 | -3.38, 4.42 | 2.12, 2.67 | 6.56, 5.98 | 51.7 14.0 28.0 | 8699 |
| 528 | -1.26, 3.38 | 3.41, 3.80 | 3.18, 6.74 | 36.0 19.4 29.4 | 8721 |
| 536 | -2.22, 4.15 | 2.70, 7.89 | 4.87, 7.40 | 43.8 33.1 30.6 | 11121 |
| 544 | -2.47, 2.07 | -3.20, 6.39 | 1.02, 13.00 | 55.0 48.7 45.2 | 14615 |
| 552 | -1.69, 1.08 | -3.09, 2.77 | -5.95, 7.27 | 58.2 56.0 59.7 | 13944 |
| 560 | -0.98, 0.65 | -2.04, 1.40 | -4.53, 3.08 | 55.2 57.7 64.9 | 11201 |
| 568 | -0.41, 0.45 | -1.11, 0.79 | -2.78, 1.61 | 44.2 53.6 63.9 | 8463 |
| 576 | 0.03, 0.35 | -0.41, 0.58 | -1.49, 1.25 | 21.4 37.8 51.2 | 5942 |
| 584 | 0.40, 0.32 | 0.12, 0.56 | -0.78, 1.70 | 5.6 14.3 31.9 | 4566 |
| 592 | 0.72, 0.37 | 0.44, 0.70 | -1.49, 1.59 | 1.7 6.8 46.0 | 4967 |
| 600 | 0.92, 0.41 | 0.46, 0.71 | -1.13, 0.75 | 1.1 6.6 55.6 | 4432 |
| 608 | 1.22, 0.46 | 0.74, 0.61 | -0.63, 0.48 | 1.2 3.0 51.6 | 3499 |
| 616 | 1.40, 0.71 | 0.88, 0.74 | -0.27, 0.40 | 2.6 3.2 39.1 | 3286 |
| 624 | 1.56, 0.82 | 0.94, 0.61 | -0.02, 0.33 | 3.5 2.2 25.8 | 2719 |
| 632 | 1.59, 1.47 | 1.23, 0.62 | 0.18, 0.31 | 7.2 2.0 13.2 | 2932 |
| 640 | 0.76, 1.43 | 1.40, 0.92 | 0.33, 0.26 | 9.2 3.8 7.4 | 3316 |
| 648 | 0.67, 0.83 | 1.20, 0.93 | 0.50, 0.21 | 5.2 3.8 3.3 | 2683 |
| 656 | 1.04, 0.54 | 1.36, 0.83 | 0.65, 0.18 | 1.6 3.2 1.4 | 1954 |
| 664 | 1.45, 0.59 | 1.75, 1.04 | 0.81, 0.17 | 2.2 4.9 0.5 | 1980 |
| 672 | 1.74, 0.94 | 1.68, 1.76 | 0.96, 0.20 | 4.4 8.9 0.3 | 2978 |
| 680 | 1.79, 1.61 | 1.12, 2.32 | 1.09, 0.29 | 8.1 13.6 0.5 | 4400 |
| 688 | 0.82, 2.19 | -0.23, 1.90 | 1.08, 0.40 | 14.1 22.7 0.9 | 6035 |
| 696 | -0.05, 1.42 | -0.23, 0.85 | 1.07, 0.34 | 18.7 24.3 0.7 | 5137 |
| 704 | 0.10, 0.67 | 0.13, 0.43 | 1.19, 0.35 | 14.7 14.6 0.8 | 3233 |
| 712 | 0.37, 0.40 | 0.41, 0.26 | 1.14, 0.48 | 6.7 5.3 1.3 | 2121 |
| 720 | 0.57, 0.25 | 0.61, 0.18 | 1.07, 0.36 | 2.5 1.8 0.8 | 1348 |
| 728 | 0.74, 0.17 | 0.76, 0.14 | 1.20, 0.28 | 0.8 0.6 0.6 | 930 |
| 736 | 0.87, 0.13 | 0.87, 0.12 | 1.33, 0.40 | 0.2 0.2 1.2 | 944 |
| 744 | 0.97, 0.12 | 0.96, 0.10 | 1.15, 0.62 | 0.1 0.1 2.0 | 1231 |
| 752 | 1.03, 0.10 | 1.03, 0.08 | 0.92, 0.40 | 0.1 0.0 1.0 | 915 |
| 760 | 1.11, 0.07 | 1.10, 0.07 | 1.00, 0.19 | 0.1 0.1 0.2 | 515 |
| 768 | 1.17, 0.06 | 1.17, 0.06 | 1.11, 0.11 | 0.2 0.2 0.1 | 344 |
| 776 | 1.23, 0.05 | 1.22, 0.05 | 1.19, 0.08 | 0.3 0.3 0.2 | 262 |
| 784 | 1.28, 0.04 | 1.27, 0.04 | 1.26, 0.06 | 0.4 0.4 0.3 | 214 |
| 792 | 1.33, 0.04 | 1.32, 0.04 | 1.31, 0.05 | 0.5 0.5 0.5 | 182 |
| 800 | 1.37, 0.04 | 1.36, 0.03 | 1.36, 0.04 | 0.6 0.6 0.6 | 159 |
| 808 | 1.41, 0.03 | 1.40, 0.03 | 1.40, 0.04 | 0.7 0.7 0.7 | 142 |
| 816 | 1.44, 0.03 | 1.43, 0.03 | 1.44, 0.03 | 0.8 0.8 0.8 | 128 |
| 824 | 1.47, 0.03 | 1.47, 0.03 | 1.47, 0.03 | 0.9 0.9 0.9 | 116 |
| 832 | 1.50, 0.02 | 1.50, 0.02 | 1.50, 0.03 | 1.0 1.0 1.0 | 107 |
| 840 | 1.53, 0.02 | 1.52, 0.02 | 1.53, 0.02 | 1.1 1.1 1.1 | 98.8 |
| 848 | 1.56, 0.02 | 1.55, 0.02 | 1.55, 0.02 | 1.2 1.2 1.2 | 91.8 |
| 856 | 1.58, 0.02 | 1.57, 0.02 | 1.58, 0.02 | 1.3 1.3 1.3 | 85.7 |
| 864 | 1.60, 0.02 | 1.60, 0.02 | 1.60, 0.02 | 1.4 1.4 1.4 | 80.4 |

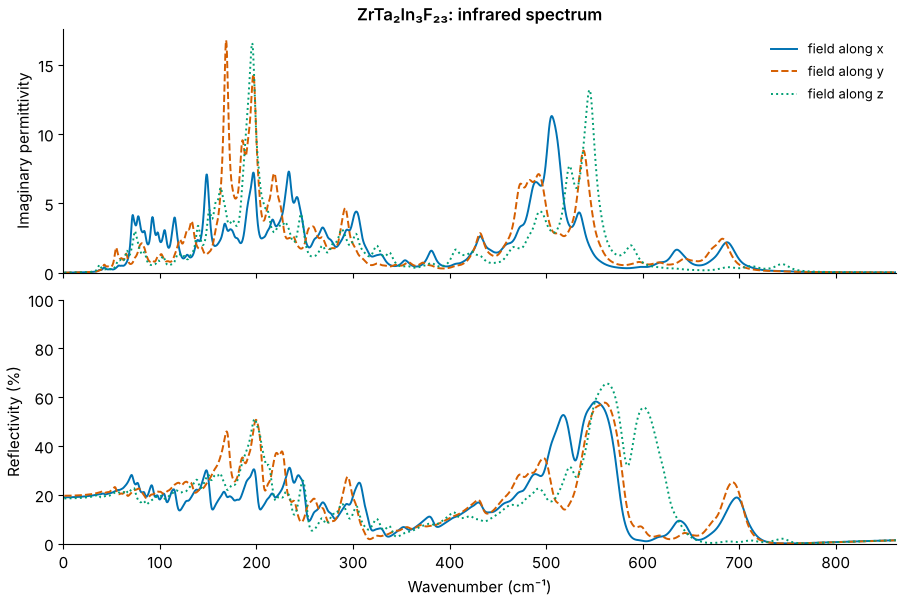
The imaginary permittivity (top) and the reflectivity at normal incidence (bottom) of polymorph F2 of ZrTa2In3F23, for light polarised along each Cartesian axis. Each line has an assumed width of 3 cm⁻¹ plus 2% of its frequency.

Without damping, the widest bands of negative permittivity are 546–576 cm⁻¹ along x; 556–581 cm⁻¹ along y; 588–615 cm⁻¹ along z.

## Error bars

The whole strength is 8411 ± 27 km/mol per formula unit. Worked out again, it changes by 26.4 with the Born charges raised by the program's estimate of their error. With the field's response in HSE06 instead it is 8451 km/mol per formula unit, which the error bar leaves out.

The error bars are numerical, and rounded up. They leave out the functional's own error, which is usually the larger, and all effects of temperature.

## Limits

Widths are assumed. Overtones, combinations, free carriers and the shifts that a powder's grains cause are left out.
